# Raman spectra of a single crystal: Rb3Cu2SeBr3, polymorph S1

The nominal charges in Rb3Cu2SeBr3 are Rb +1, Cu +1, Se -2 and Br -1.

The modes are from r²SCAN+rVV10, and the response to a field from r²SCAN, in our DFT code.

A single crystal shows a mode's Raman tensor entry by entry. With the laser polarised along i and the analyser along j, a line's area goes as the square of the entry ij, summed over a degenerate mode's partners, times (ν₀ − ν)⁴ (n + 1)/ν, as in a powder. So turning the crystal sorts the lines by symmetry. The tensors are those calculated for the Raman spectrum, in the Cartesian axes of the relaxed cell, and are printed in its log.

The largest area is that of the mode at 55 cm⁻¹ (A) in the geometry xx, where the squared entry is 10.8547 Å⁴/amu. With that as 100, at 532 nm and 300 K, the areas are:

| cm⁻¹ | Symmetry | xx | yy | zz | yz | xz | xy |
| --- | --- | --- | --- | --- | --- | --- | --- |
| 9.3 | A | 0.6 | 2.0 | 0.0 | 0.0 | 0.0 | 0.0 |
| 12.1 | B | 0.0 | 0.0 | 0.0 | 0.0 | 0.0 | 0.1 |
| 15.0 | B | 0.0 | 0.0 | 0.0 | 0.5 | 0.0 | 0.1 |
| 15.4 | A | 7.0 | 7.4 | 0.0 | 0.0 | 1.3 | 0.0 |
| 20.1 | A | 0.1 | 2.4 | 0.0 | 0.0 | 0.7 | 0.0 |
| 22.7 | B | 0.0 | 0.0 | 0.0 | 0.1 | 0.0 | 0.0 |
| 23.3 | B | 0.0 | 0.0 | 0.0 | 0.0 | 0.0 | 0.1 |
| 25.4 | A | 0.0 | 3.9 | 0.0 | 0.0 | 0.4 | 0.0 |
| 28.6 | B | 0.0 | 0.0 | 0.0 | 0.0 | 0.0 | 0.0 |
| 29.2 | A | 4.6 | 6.3 | 0.4 | 0.0 | 0.1 | 0.0 |
| 30.9 | B | 0.0 | 0.0 | 0.0 | 0.4 | 0.0 | 0.0 |
| 31.4 | A | 0.1 | 2.0 | 0.0 | 0.0 | 0.0 | 0.0 |
| 35.3 | B | 0.0 | 0.0 | 0.0 | 0.0 | 0.0 | 0.0 |
| 35.5 | A | 0.1 | 0.0 | 0.0 | 0.0 | 0.0 | 0.0 |
| 35.7 | A | 0.0 | 1.7 | 0.0 | 0.0 | 0.0 | 0.0 |
| 39.9 | A | 0.0 | 2.3 | 0.0 | 0.0 | 0.8 | 0.0 |
| 42.5 | B | 0.0 | 0.0 | 0.0 | 0.1 | 0.0 | 0.4 |
| 42.5 | A | 14.3 | 23.6 | 0.0 | 0.0 | 0.0 | 0.0 |
| 43.2 | B | 0.0 | 0.0 | 0.0 | 0.0 | 0.0 | 0.1 |
| 45.5 | B | 0.0 | 0.0 | 0.0 | 0.0 | 0.0 | 0.0 |
| 45.9 | A | 14.5 | 15.6 | 0.0 | 0.0 | 0.0 | 0.0 |
| 48.7 | B | 0.0 | 0.0 | 0.0 | 0.2 | 0.0 | 0.8 |
| 49.6 | B | 0.0 | 0.0 | 0.0 | 0.1 | 0.0 | 0.1 |
| 51.1 | A | 28.2 | 14.2 | 0.0 | 0.0 | 0.1 | 0.0 |
| 51.8 | B | 0.0 | 0.0 | 0.0 | 0.1 | 0.0 | 0.0 |
| 52.9 | B | 0.0 | 0.0 | 0.0 | 0.0 | 0.0 | 0.5 |
| 54.2 | A | 5.0 | 1.9 | 0.0 | 0.0 | 0.0 | 0.0 |
| 54.8 | A | 100.0 | 15.7 | 0.1 | 0.0 | 0.1 | 0.0 |
| 56.4 | B | 0.0 | 0.0 | 0.0 | 0.0 | 0.0 | 0.0 |
| 56.8 | A | 74.8 | 19.8 | 0.0 | 0.0 | 0.0 | 0.0 |
| 57.9 | A | 0.0 | 0.0 | 0.0 | 0.0 | 0.0 | 0.0 |
| 60.5 | A | 18.8 | 4.1 | 0.1 | 0.0 | 0.0 | 0.0 |
| 60.8 | B | 0.0 | 0.0 | 0.0 | 0.0 | 0.0 | 0.1 |
| 61.7 | A | 10.7 | 2.3 | 0.0 | 0.0 | 0.0 | 0.0 |
| 66.4 | B | 0.0 | 0.0 | 0.0 | 0.0 | 0.0 | 0.0 |
| 69.2 | B | 0.0 | 0.0 | 0.0 | 0.0 | 0.0 | 0.0 |
| 69.8 | A | 3.2 | 0.0 | 0.0 | 0.0 | 0.1 | 0.0 |
| 72.5 | B | 0.0 | 0.0 | 0.0 | 0.1 | 0.0 | 0.1 |
| 73.5 | B | 0.0 | 0.0 | 0.0 | 0.0 | 0.0 | 0.4 |
| 73.8 | A | 2.0 | 0.2 | 0.0 | 0.0 | 0.1 | 0.0 |
| 77.3 | A | 1.5 | 0.0 | 0.1 | 0.0 | 0.0 | 0.0 |
| 78.4 | B | 0.0 | 0.0 | 0.0 | 0.1 | 0.0 | 4.2 |
| 78.9 | A | 0.8 | 0.1 | 0.0 | 0.0 | 0.1 | 0.0 |
| 79.7 | B | 0.0 | 0.0 | 0.0 | 0.0 | 0.0 | 0.2 |
| 81.4 | A | 0.2 | 0.4 | 0.0 | 0.0 | 0.0 | 0.0 |
| 82.3 | B | 0.0 | 0.0 | 0.0 | 0.1 | 0.0 | 0.3 |
| 83.4 | A | 1.2 | 0.0 | 0.0 | 0.0 | 0.1 | 0.0 |
| 84.7 | B | 0.0 | 0.0 | 0.0 | 0.0 | 0.0 | 0.0 |
| 87.0 | A | 5.9 | 0.4 | 0.1 | 0.0 | 0.0 | 0.0 |
| 87.8 | B | 0.0 | 0.0 | 0.0 | 0.0 | 0.0 | 0.0 |
| 89.7 | A | 0.3 | 0.0 | 0.0 | 0.0 | 0.0 | 0.0 |
| 90.7 | B | 0.0 | 0.0 | 0.0 | 0.0 | 0.0 | 0.0 |
| 93.0 | A | 0.0 | 0.1 | 0.0 | 0.0 | 0.0 | 0.0 |
| 93.3 | B | 0.0 | 0.0 | 0.0 | 0.0 | 0.0 | 0.0 |
| 94.7 | B | 0.0 | 0.0 | 0.0 | 0.0 | 0.0 | 0.0 |
| 94.7 | A | 0.0 | 0.1 | 0.0 | 0.0 | 0.0 | 0.0 |
| 95.4 | A | 2.7 | 0.0 | 0.1 | 0.0 | 0.0 | 0.0 |
| 96.2 | B | 0.0 | 0.0 | 0.0 | 0.0 | 0.0 | 0.6 |
| 96.7 | B | 0.0 | 0.0 | 0.0 | 0.0 | 0.0 | 0.0 |
| 97.6 | A | 0.1 | 0.0 | 0.0 | 0.0 | 0.0 | 0.0 |
| 98.0 | A | 0.4 | 0.0 | 0.0 | 0.0 | 0.0 | 0.0 |
| 98.3 | A | 0.1 | 0.0 | 0.0 | 0.0 | 0.0 | 0.0 |
| 98.4 | B | 0.0 | 0.0 | 0.0 | 0.0 | 0.0 | 0.0 |
| 99.6 | B | 0.0 | 0.0 | 0.0 | 0.1 | 0.0 | 0.0 |
| 99.6 | A | 0.2 | 0.0 | 0.0 | 0.0 | 0.0 | 0.0 |
| 100.2 | A | 0.3 | 0.4 | 0.0 | 0.0 | 0.0 | 0.0 |
| 100.7 | B | 0.0 | 0.0 | 0.0 | 0.0 | 0.0 | 1.2 |
| 100.9 | B | 0.0 | 0.0 | 0.0 | 0.0 | 0.0 | 0.1 |
| 101.2 | A | 0.2 | 0.0 | 0.0 | 0.0 | 0.0 | 0.0 |
| 101.7 | A | 0.2 | 0.8 | 0.0 | 0.0 | 0.0 | 0.0 |
| 102.0 | B | 0.0 | 0.0 | 0.0 | 0.0 | 0.0 | 0.0 |
| 102.5 | A | 0.1 | 0.0 | 0.0 | 0.0 | 0.0 | 0.0 |
| 103.0 | B | 0.0 | 0.0 | 0.0 | 0.0 | 0.0 | 0.0 |
| 103.4 | B | 0.0 | 0.0 | 0.0 | 0.0 | 0.0 | 0.1 |
| 103.9 | A | 7.2 | 0.5 | 0.0 | 0.0 | 0.1 | 0.0 |
| 107.1 | A | 1.0 | 1.7 | 0.0 | 0.0 | 0.1 | 0.0 |
| 107.6 | B | 0.0 | 0.0 | 0.0 | 0.0 | 0.0 | 3.7 |
| 108.7 | A | 17.4 | 0.6 | 0.1 | 0.0 | 0.0 | 0.0 |
| 110.5 | B | 0.0 | 0.0 | 0.0 | 0.1 | 0.0 | 0.2 |
| 114.2 | A | 1.5 | 0.5 | 0.0 | 0.0 | 0.0 | 0.0 |
| 115.0 | B | 0.0 | 0.0 | 0.0 | 0.1 | 0.0 | 0.1 |
| 120.8 | A | 25.9 | 2.7 | 0.0 | 0.0 | 0.2 | 0.0 |
| 122.0 | A | 20.5 | 1.6 | 0.0 | 0.0 | 0.3 | 0.0 |
| 124.0 | B | 0.0 | 0.0 | 0.0 | 0.0 | 0.0 | 0.1 |
| 128.0 | B | 0.0 | 0.0 | 0.0 | 0.1 | 0.0 | 0.1 |
| 128.5 | A | 15.8 | 6.6 | 0.0 | 0.0 | 0.0 | 0.0 |
| 134.3 | B | 0.0 | 0.0 | 0.0 | 0.1 | 0.0 | 0.0 |
| 135.7 | A | 12.8 | 28.4 | 0.1 | 0.0 | 0.1 | 0.0 |
| 142.4 | B | 0.0 | 0.0 | 0.0 | 0.0 | 0.0 | 0.0 |
| 151.0 | A | 6.0 | 0.1 | 0.0 | 0.0 | 0.0 | 0.0 |
| 161.3 | A | 0.8 | 5.8 | 0.1 | 0.0 | 0.0 | 0.0 |
| 164.9 | B | 0.0 | 0.0 | 0.0 | 0.0 | 0.0 | 4.1 |
| 180.2 | B | 0.0 | 0.0 | 0.0 | 0.1 | 0.0 | 1.6 |
| 184.9 | B | 0.0 | 0.0 | 0.0 | 0.0 | 0.0 | 4.5 |
| 188.1 | B | 0.0 | 0.0 | 0.0 | 0.0 | 0.0 | 1.3 |
| 192.4 | A | 5.8 | 2.1 | 0.2 | 0.0 | 0.0 | 0.0 |
| 200.6 | B | 0.0 | 0.0 | 0.0 | 0.0 | 0.0 | 1.8 |
| 216.6 | A | 0.2 | 44.5 | 0.6 | 0.0 | 0.0 | 0.0 |
| 222.7 | A | 0.0 | 0.0 | 0.0 | 0.0 | 0.0 | 0.0 |
| 246.2 | A | 2.5 | 1.1 | 0.0 | 0.0 | 0.1 | 0.0 |
| 256.9 | B | 0.0 | 0.0 | 0.0 | 0.0 | 0.0 | 0.0 |
| 257.1 | A | 3.4 | 6.4 | 0.0 | 0.0 | 0.0 | 0.0 |
| 273.3 | B | 0.0 | 0.0 | 0.0 | 0.1 | 0.0 | 0.0 |
| 297.8 | B | 0.0 | 0.0 | 0.0 | 0.0 | 0.0 | 0.5 |
| 303.1 | A | 0.4 | 0.0 | 0.0 | 0.0 | 0.0 | 0.0 |

The polar modes' values are for transverse waves, and a geometry that makes a longitudinal or an oblique wave would shift them.

The Raman tensors are static ones, which hold for a laser well below the crystal's electronic transitions. On its k-mesh, r²SCAN+rVV10 gives a gap of 1.00 eV and a smallest direct gap of 1.20 eV. The r²SCAN run for the field gives a gap of 1.03 eV on its own mesh. The laser's 2.33 eV is above every gap calculated here, so the crystal is likely to absorb the light and scatter it resonantly.

These gaps are only a guide to where absorption starts, since semilocal functionals tend to make gaps too small, a k-mesh can miss the band edges, and excitons are left out. The modes' frequencies and symmetries don't depend on the laser, but the strengths are those of scattering far from resonance, and a spectrum measured with this laser may have different ones.

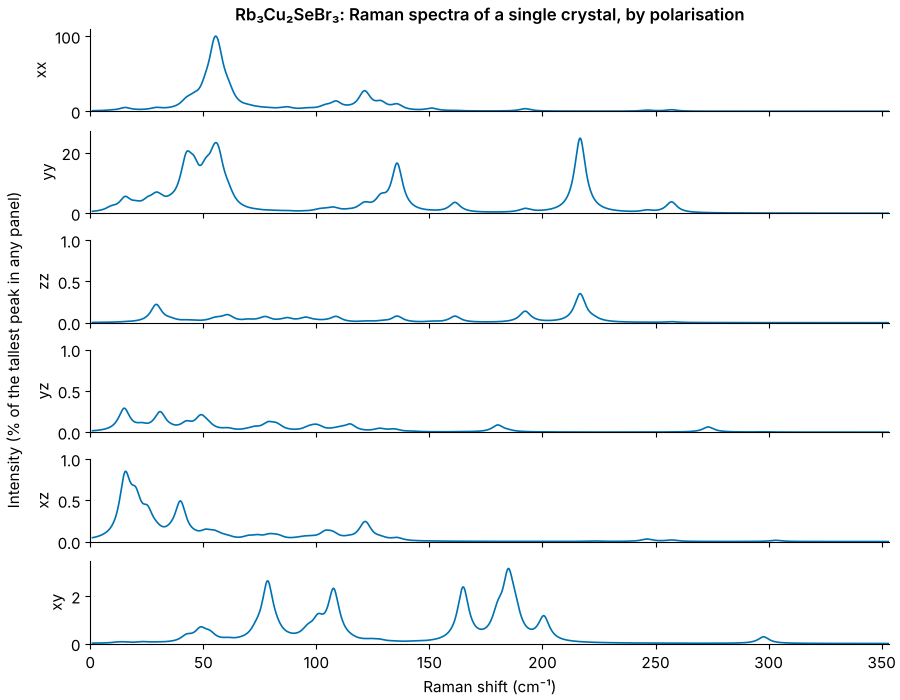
The Raman spectra of a single crystal of polymorph S1 of Rb3Cu2SeBr3 at 532 nm and 300 K, with resonance left out. Each panel's two letters are the Cartesian axes along which the incoming and the scattered light are polarised, and each has its own scale. Lines are drawn 6 cm⁻¹ wide.
